# The electronic structure of Sr2CdSi6Pb3O18, state by state (part 1 of 3)

The nominal charges in Sr2CdSi6Pb3O18 are Sr +2, Cd +2, Si +4, Pb +2 and O -2. A search with a learned interatomic potential found its low states, of which a few were chosen to stand for the rest. The states were relaxed in DFT (VASP 6.6.1, r²SCAN+rVV10, PAW, a cutoff of 600 eV, no spin-orbit coupling and no U), keeping their symmetry. They were picked by the potential's energies, as the lowest states of the close polymorphs and of some unlike ones, with samples of the orderings, so some low states are left out. The relaxations used a coarser k-mesh than the final energies and bands. A structure is given by its space group, its conventional cell in Å and degrees, and one atom of each site, with its Wyckoff position and fractional coordinates. Wave vectors and meshes refer to the primitive cell that was calculated, which isn't always the one printed. An atom's neighbours are those within 1.2 times the distance of its nearest, with each distance scaled by the two atoms' covalent radii, and any within the sum of those radii.

F1-1, one ordering of polymorph F1, has 60 atoms in the cell that was calculated.
Its relaxation, from the learned potential's structure, with the volume in Å³/atom, the pressure in GPa, the largest force in eV/Å and the energy in meV/atom above the last step's:
13.820 +1.27 0.342 +1.28
14.098 -0.12 0.322 +2.28
13.839 +0.03 0.052 +0.02
13.837 -0.04 0.023 0.00
Relaxed:
P-1; a 8.446, b 9.655, c 10.902, α 108.1, β 90.2, γ 100.1
Sr 2i 0.005 0.003 0.752
Sr 2i 0.678 0.658 0.243
Cd 2i 0.174 0.664 0.737
Si 2i 0.523 0.707 0.952
Si 2i 0.868 0.711 0.957
Si 2i 0.749 0.987 0.982
Si 2i 0.977 0.302 0.534
Si 2i 0.636 0.290 0.523
Si 2i 0.243 0.980 0.483
Pb 2i 0.312 0.343 0.409
Pb 2i 0.186 0.653 0.068
Pb 2i 0.526 0.000 0.248
O 2i 0.181 0.618 0.421
O 2i 0.355 0.615 0.874
O 2i 0.777 0.098 0.898
O 2i 0.004 0.624 0.883
O 2i 0.007 0.738 0.620
O 2i 0.501 0.381 0.590
O 2i 0.068 0.858 0.433
O 2i 0.881 0.874 0.933
O 2i 0.238 0.939 0.864
O 2i 0.616 0.263 0.369
O 2i 0.498 0.271 0.897
O 2i 0.891 0.731 0.108
O 2i 0.622 0.131 0.554
O 2i 0.680 0.625 0.902
O 2i 0.857 0.597 0.391
O 2i 0.258 0.088 0.395
O 2i 0.573 0.872 0.931
O 2i 0.745 0.939 0.364
Sr has 6 or 8 O at 2.44–2.86 Å; Cd has 6 O at 2.22–2.55 Å; Si has 4 O at 1.60–1.68 Å; Pb has 5 to 7 O at 2.28–2.88 Å.
By those neighbours, the Sr polyhedra share edges with one another and form isolated groups; no two Cd share an anion; the Si polyhedra share corners with one another and form isolated groups; the Pb polyhedra share edges with one another and form isolated groups. All the bonds between cations and anions together form a three-dimensional network.

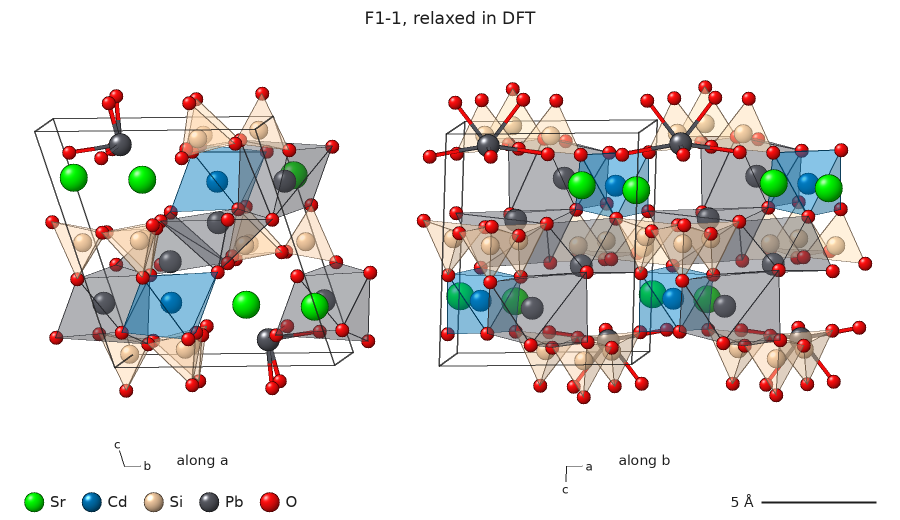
F1-1, relaxed in DFT, seen along a (left) and along b (right), with its conventional cell outlined. Polyhedra are drawn round Cd, Si and Pb where four to nine neighbours enclose it, and the bonds of Sr are left out.

Volume 13.84 Å³/atom. Energy 0.0 meV/atom above DFT's lowest, where the learned potential had 0.0 above its own lowest of these.
On the final k-mesh, 3×3×3, the largest force is 0.024 eV/Å.
The gap is 4.20 eV, and the smallest direct one 4.22 eV.
The valence top lies at k = (-0.333, 0.333, 0.000) in the calculated cell's axes, and is, by the weights at the k-mesh's own edge, 68% O p and 26% Pb s. Its inverse masses along x, y and z are 0.08, 0.03 and 0.15 per electron mass.
The conduction bottom lies at k = (0.333, 0.000, 0.333) in the calculated cell's axes, and is, by the weights at the k-mesh's own edge, 45% Pb p, 21% O p, 15% O s, 9% Cd s and 3% Si p. Its inverse masses along x, y and z are 0.51, 0.36 and 1.09 per electron mass.
The relaxation and the bands in r²SCAN+rVV10 took 4087 s on 16 CPU cores (AMD EPYC).
In our DFT code, on that code's own k-mesh, r²SCAN without rVV10 gives a gap of 4.19 eV and the hybrid with 29.9% exact exchange 6.35 eV. That share is 1/ε∞, with ε∞ = 3.34 from r²SCAN's linear response for this state. Adding the shift gives 6.37 eV.
The bands nearest the valence top, in eV from it:
Γ: -0.89 -0.85 -0.78 -0.70 -0.61 -0.59 -0.17 -0.02 4.39 4.51 4.75 4.80 5.19 5.28 5.54 5.61
X: -0.79 -0.73 -0.67 -0.64 -0.53 -0.53 -0.17 0.00 4.46 4.55 4.62 4.76 4.97 5.37 5.41 5.47
Y: -0.87 -0.81 -0.81 -0.74 -0.63 -0.58 -0.09 -0.06 4.37 4.42 4.80 4.82 5.29 5.33 5.60 5.63
Z: -0.83 -0.83 -0.73 -0.72 -0.58 -0.56 -0.15 -0.02 4.35 4.39 4.75 4.86 5.23 5.26 5.47 5.51
R_2: -0.84 -0.74 -0.67 -0.59 -0.57 -0.49 -0.06 -0.06 4.22 4.36 4.64 4.74 4.96 5.29 5.41 5.61
T_2: -0.81 -0.78 -0.74 -0.73 -0.66 -0.53 -0.07 -0.06 4.42 4.47 4.60 4.65 5.21 5.26 5.61 5.65
U_2: -0.79 -0.74 -0.66 -0.61 -0.55 -0.50 -0.16 0.01 4.46 4.47 4.63 4.69 4.99 5.03 5.34 5.62
V_2: -0.76 -0.76 -0.67 -0.61 -0.58 -0.54 -0.08 -0.04 4.13 4.38 4.81 4.88 5.10 5.33 5.50 5.61
0.2 of the way from Γ to X: -0.88 -0.83 -0.77 -0.71 -0.60 -0.59 -0.17 -0.02 4.40 4.52 4.73 4.80 5.19 5.25 5.55 5.61
0.4 of the way from Γ to X: -0.86 -0.78 -0.76 -0.72 -0.59 -0.57 -0.17 -0.01 4.41 4.55 4.68 4.79 5.16 5.20 5.55 5.59
0.6 of the way from Γ to X: -0.78 -0.76 -0.74 -0.69 -0.57 -0.54 -0.17 -0.01 4.43 4.58 4.63 4.77 5.07 5.23 5.53 5.57
0.8 of the way from Γ to X: -0.78 -0.73 -0.70 -0.65 -0.55 -0.53 -0.17 0.00 4.45 4.57 4.62 4.76 5.00 5.29 5.48 5.50
0.2 of the way from Y to Γ: -0.88 -0.83 -0.79 -0.74 -0.63 -0.58 -0.11 -0.05 4.36 4.45 4.75 4.86 5.27 5.33 5.54 5.68
0.4 of the way from Y to Γ: -0.90 -0.84 -0.78 -0.73 -0.62 -0.59 -0.13 -0.04 4.35 4.51 4.69 4.89 5.24 5.32 5.48 5.68
0.6 of the way from Y to Γ: -0.92 -0.85 -0.77 -0.72 -0.61 -0.59 -0.15 -0.03 4.36 4.56 4.65 4.89 5.21 5.30 5.46 5.67
0.8 of the way from Y to Γ: -0.89 -0.85 -0.78 -0.71 -0.61 -0.59 -0.17 -0.03 4.38 4.54 4.70 4.86 5.20 5.28 5.50 5.64
0.2 of the way from Γ to Z: -0.88 -0.85 -0.78 -0.70 -0.60 -0.59 -0.17 -0.02 4.38 4.50 4.74 4.82 5.21 5.28 5.52 5.62
0.4 of the way from Γ to Z: -0.87 -0.83 -0.77 -0.71 -0.60 -0.58 -0.17 -0.02 4.36 4.49 4.72 4.85 5.22 5.29 5.49 5.59
0.6 of the way from Γ to Z: -0.88 -0.82 -0.76 -0.71 -0.59 -0.57 -0.16 -0.02 4.34 4.46 4.73 4.86 5.21 5.31 5.45 5.59
0.8 of the way from Γ to Z: -0.85 -0.82 -0.73 -0.72 -0.58 -0.56 -0.15 -0.02 4.34 4.42 4.74 4.86 5.21 5.30 5.43 5.56
0.2 of the way from R_2 to Γ: -0.84 -0.75 -0.69 -0.61 -0.58 -0.50 -0.10 -0.03 4.24 4.39 4.68 4.72 4.95 5.29 5.39 5.62
0.4 of the way from R_2 to Γ: -0.86 -0.79 -0.70 -0.68 -0.59 -0.53 -0.13 -0.01 4.29 4.49 4.66 4.77 4.96 5.27 5.41 5.65
0.6 of the way from R_2 to Γ: -0.89 -0.82 -0.74 -0.70 -0.60 -0.57 -0.15 -0.01 4.35 4.57 4.64 4.81 5.04 5.22 5.50 5.67
0.8 of the way from R_2 to Γ: -0.89 -0.85 -0.77 -0.70 -0.61 -0.59 -0.17 -0.02 4.39 4.53 4.72 4.80 5.18 5.21 5.56 5.63
0.2 of the way from Γ to T_2: -0.89 -0.85 -0.77 -0.70 -0.61 -0.60 -0.16 -0.03 4.39 4.52 4.72 4.81 5.21 5.24 5.54 5.65
0.4 of the way from Γ to T_2: -0.91 -0.84 -0.76 -0.70 -0.62 -0.59 -0.14 -0.03 4.38 4.54 4.67 4.80 5.18 5.24 5.56 5.65
0.6 of the way from Γ to T_2: -0.89 -0.81 -0.75 -0.69 -0.64 -0.56 -0.11 -0.04 4.38 4.55 4.60 4.75 5.16 5.26 5.58 5.69
0.8 of the way from Γ to T_2: -0.84 -0.79 -0.75 -0.71 -0.66 -0.54 -0.09 -0.04 4.39 4.51 4.59 4.69 5.18 5.27 5.59 5.69
0.2 of the way from U_2 to Γ: -0.79 -0.75 -0.68 -0.62 -0.56 -0.52 -0.16 0.01 4.44 4.51 4.63 4.69 4.97 5.13 5.32 5.64
0.4 of the way from U_2 to Γ: -0.81 -0.77 -0.72 -0.66 -0.58 -0.55 -0.16 0.00 4.43 4.53 4.62 4.71 5.02 5.21 5.34 5.66
0.6 of the way from U_2 to Γ: -0.85 -0.82 -0.77 -0.68 -0.60 -0.57 -0.17 -0.01 4.42 4.53 4.65 4.78 5.11 5.18 5.46 5.64
0.8 of the way from U_2 to Γ: -0.88 -0.84 -0.78 -0.69 -0.61 -0.59 -0.17 -0.02 4.40 4.51 4.71 4.81 5.17 5.23 5.52 5.62
0.2 of the way from Γ to V_2: -0.89 -0.84 -0.77 -0.70 -0.61 -0.59 -0.16 -0.03 4.40 4.55 4.66 4.85 5.18 5.27 5.48 5.63
0.4 of the way from Γ to V_2: -0.83 -0.78 -0.75 -0.70 -0.61 -0.57 -0.14 -0.03 4.39 4.49 4.65 4.87 5.15 5.26 5.44 5.64
0.6 of the way from Γ to V_2: -0.76 -0.75 -0.71 -0.69 -0.61 -0.55 -0.11 -0.04 4.30 4.41 4.76 4.86 5.11 5.32 5.42 5.59
0.8 of the way from Γ to V_2: -0.76 -0.75 -0.68 -0.63 -0.60 -0.54 -0.09 -0.04 4.17 4.39 4.82 4.85 5.10 5.36 5.44 5.57
The density of states per eV and atom, smeared by 0.1 eV, against the energy in eV from the valence top. An orbital's share counts only what lies in the atoms' spheres. Energies with no states are left out. Columns: total, O p, Si s, Si p, Sr d, Cd d, Pb s, Pb p.
-8.0: 0.49 0.22 0.09 0.02 0.00 0.01 0.03 0.00
-7.8: 0.55 0.27 0.11 0.03 0.00 0.01 0.01 0.00
-7.6: 0.09 0.04 0.02 0.00 0.00 0.00 0.00 0.00
-7.2: 0.07 0.02 0.00 0.00 0.00 0.01 0.02 0.00
-7.0: 0.41 0.10 0.01 0.01 0.00 0.04 0.13 0.00
-6.8: 0.42 0.10 0.01 0.01 0.00 0.05 0.13 0.00
-6.6: 0.27 0.06 0.00 0.01 0.00 0.11 0.04 0.00
-6.4: 0.45 0.10 0.00 0.02 0.00 0.25 0.02 0.00
-6.2: 0.64 0.14 0.00 0.04 0.00 0.36 0.02 0.00
-6.0: 0.78 0.21 0.00 0.06 0.00 0.38 0.02 0.00
-5.8: 0.33 0.12 0.00 0.03 0.00 0.10 0.01 0.00
-5.6: 0.35 0.16 0.02 0.02 0.00 0.03 0.01 0.00
-5.4: 0.26 0.11 0.01 0.01 0.00 0.03 0.01 0.00
-5.2: 0.13 0.06 0.00 0.01 0.00 0.01 0.00 0.00
-5.0: 0.27 0.13 0.01 0.02 0.00 0.01 0.00 0.00
-4.8: 0.35 0.18 0.01 0.03 0.00 0.01 0.00 0.00
-4.6: 0.51 0.27 0.01 0.04 0.00 0.02 0.00 0.01
-4.4: 0.65 0.36 0.02 0.05 0.00 0.02 0.00 0.01
-4.2: 0.62 0.34 0.01 0.05 0.00 0.02 0.00 0.01
-4.0: 0.61 0.35 0.01 0.05 0.00 0.01 0.01 0.01
-3.8: 0.55 0.32 0.01 0.04 0.00 0.02 0.00 0.01
-3.6: 0.47 0.26 0.00 0.03 0.00 0.02 0.00 0.01
-3.4: 0.43 0.25 0.00 0.02 0.00 0.01 0.00 0.01
-3.2: 0.50 0.30 0.00 0.02 0.00 0.01 0.00 0.01
-3.0: 0.60 0.37 0.00 0.02 0.00 0.01 0.00 0.01
-2.8: 0.67 0.42 0.00 0.02 0.00 0.01 0.00 0.01
-2.6: 0.69 0.45 0.00 0.02 0.00 0.01 0.00 0.01
-2.4: 0.70 0.46 0.00 0.01 0.00 0.00 0.01 0.01
-2.2: 0.74 0.50 0.00 0.01 0.00 0.00 0.01 0.01
-2.0: 0.88 0.59 0.00 0.01 0.01 0.01 0.01 0.01
-1.8: 1.07 0.73 0.00 0.01 0.01 0.01 0.01 0.01
-1.6: 0.91 0.63 0.00 0.01 0.01 0.01 0.01 0.01
-1.4: 0.92 0.63 0.00 0.01 0.01 0.01 0.01 0.01
-1.2: 0.90 0.63 0.00 0.00 0.01 0.01 0.01 0.01
-1.0: 0.76 0.53 0.00 0.00 0.00 0.01 0.02 0.01
-0.8: 0.55 0.36 0.00 0.00 0.00 0.01 0.05 0.01
-0.6: 0.45 0.28 0.00 0.00 0.00 0.02 0.05 0.01
-0.4: 0.08 0.05 0.00 0.00 0.00 0.00 0.01 0.00
-0.2: 0.13 0.07 0.00 0.00 0.00 0.00 0.03 0.00
0.0: 0.19 0.11 0.00 0.00 0.00 0.00 0.04 0.00
0.2: 0.01 0.01 0.00 0.00 0.00 0.00 0.00 0.00
4.2: 0.07 0.01 0.00 0.00 0.00 0.00 0.00 0.02
4.4: 0.20 0.02 0.00 0.00 0.00 0.00 0.00 0.05
4.6: 0.19 0.02 0.00 0.00 0.00 0.00 0.00 0.05
4.8: 0.17 0.02 0.00 0.00 0.00 0.00 0.00 0.05
5.0: 0.12 0.01 0.00 0.00 0.00 0.00 0.00 0.03
5.2: 0.18 0.02 0.00 0.00 0.00 0.00 0.00 0.04
5.4: 0.18 0.02 0.00 0.00 0.00 0.00 0.00 0.05
5.6: 0.27 0.04 0.00 0.00 0.00 0.00 0.00 0.07
5.8: 0.31 0.04 0.00 0.00 0.00 0.00 0.00 0.09
6.0: 0.28 0.04 0.00 0.00 0.00 0.00 0.00 0.08
6.2: 0.24 0.03 0.00 0.00 0.00 0.00 0.00 0.07
6.4: 0.25 0.04 0.00 0.00 0.00 0.00 0.00 0.07
6.6: 0.26 0.04 0.00 0.00 0.01 0.00 0.00 0.07
6.8: 0.27 0.04 0.00 0.00 0.01 0.00 0.00 0.08
7.0: 0.17 0.02 0.00 0.00 0.01 0.00 0.00 0.05
7.2: 0.12 0.01 0.00 0.00 0.01 0.00 0.00 0.03
7.4: 0.18 0.02 0.00 0.00 0.04 0.00 0.00 0.02
7.6: 0.35 0.04 0.00 0.01 0.10 0.00 0.00 0.02
7.8: 0.37 0.04 0.00 0.01 0.12 0.00 0.00 0.02
8.0: 0.41 0.04 0.01 0.01 0.12 0.00 0.00 0.02
8.2: 0.47 0.05 0.01 0.01 0.13 0.00 0.00 0.02
8.4: 0.44 0.06 0.01 0.01 0.10 0.00 0.00 0.02
8.6: 0.43 0.06 0.01 0.02 0.07 0.00 0.00 0.02
8.8: 0.48 0.07 0.01 0.02 0.06 0.00 0.00 0.02
9.0: 0.47 0.07 0.01 0.03 0.06 0.00 0.00 0.02
9.2: 0.37 0.05 0.01 0.02 0.04 0.00 0.00 0.02
9.4: 0.35 0.05 0.01 0.02 0.05 0.00 0.00 0.01
9.6: 0.44 0.05 0.01 0.03 0.07 0.00 0.00 0.01
9.8: 0.48 0.06 0.01 0.03 0.08 0.00 0.00 0.02
10.0: 0.47 0.06 0.01 0.03 0.08 0.00 0.00 0.02
10.2: 0.48 0.06 0.02 0.03 0.08 0.00 0.00 0.02
10.4: 0.48 0.06 0.01 0.03 0.08 0.00 0.00 0.02
10.6: 0.48 0.06 0.01 0.03 0.08 0.00 0.00 0.01
10.8: 0.42 0.05 0.01 0.03 0.07 0.00 0.00 0.01
11.0: 0.45 0.06 0.01 0.03 0.07 0.00 0.00 0.01
11.2: 0.50 0.07 0.01 0.03 0.08 0.00 0.00 0.01
11.4: 0.50 0.07 0.02 0.03 0.08 0.00 0.00 0.01
11.6: 0.49 0.07 0.02 0.03 0.07 0.00 0.00 0.01
11.8: 0.45 0.07 0.02 0.03 0.05 0.00 0.00 0.01
12.0: 0.45 0.07 0.02 0.03 0.05 0.00 0.00 0.01
12.2: 0.43 0.06 0.02 0.03 0.04 0.00 0.00 0.01
12.4: 0.48 0.07 0.02 0.04 0.04 0.00 0.00 0.01
12.6: 0.53 0.09 0.03 0.04 0.04 0.00 0.00 0.01
12.8: 0.50 0.09 0.03 0.04 0.03 0.00 0.00 0.01
13.0: 0.58 0.11 0.04 0.04 0.03 0.00 0.00 0.01
13.2: 0.56 0.10 0.04 0.04 0.03 0.00 0.00 0.01
13.4: 0.54 0.09 0.03 0.04 0.03 0.00 0.00 0.01
13.6: 0.51 0.08 0.02 0.04 0.03 0.00 0.00 0.01
13.8: 0.44 0.06 0.01 0.03 0.02 0.00 0.00 0.01
14.0: 0.39 0.05 0.01 0.03 0.02 0.00 0.00 0.01

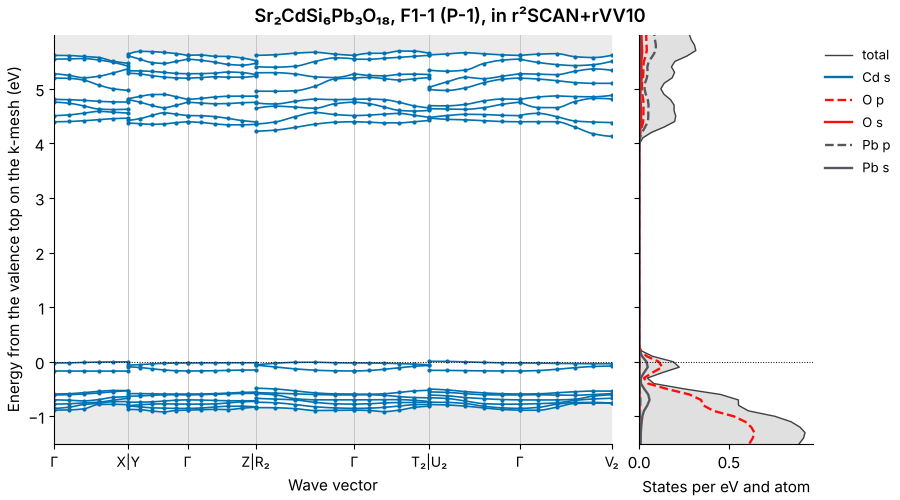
Bands and density of states of F1-1, in its cell of 60 atoms. The gap is 4.20 eV on the k-mesh, which misses an edge, and 4.12 eV along this path. On the mesh the valence top has most weight on O p, and the conduction bottom on Pb p. Dots are calculated levels and lines join them in order of energy; only 16 bands round the valence top were kept, and any others lie in the grey areas.

F1-13, an ordering of polymorph F1, has 60 atoms in the cell that was calculated.
Its relaxation, from the learned potential's structure, with the volume in Å³/atom, the pressure in GPa, the largest force in eV/Å and the energy in meV/atom above the last step's:
13.755 +1.23 0.344 +1.02
14.032 -0.18 0.325 +1.89
13.790 -0.01 0.041 +0.04
13.784 -0.04 0.025 0.00
Relaxed:
P-1; a 8.434, b 9.649, c 10.847, α 107.6, β 90.1, γ 100.1
Sr 2i 0.009 0.998 0.748
Sr 2i 0.509 0.001 0.249
Cd 2i 0.679 0.671 0.239
Si 2i 0.524 0.698 0.965
Si 2i 0.867 0.710 0.976
Si 2i 0.745 0.978 0.980
Si 2i 0.978 0.289 0.546
Si 2i 0.632 0.286 0.544
Si 2i 0.248 0.989 0.480
Pb 2i 0.317 0.348 0.430
Pb 2i 0.189 0.654 0.093
Pb 2i 0.179 0.660 0.741
O 2i 0.179 0.629 0.408
O 2i 0.359 0.595 0.892
O 2i 0.766 0.084 0.889
O 2i 0.999 0.613 0.910
O 2i 0.997 0.739 0.606
O 2i 0.498 0.375 0.619
O 2i 0.072 0.874 0.428
O 2i 0.881 0.866 0.938
O 2i 0.242 0.944 0.867
O 2i 0.601 0.262 0.392
O 2i 0.493 0.263 0.881
O 2i 0.888 0.741 0.130
O 2i 0.620 0.125 0.572
O 2i 0.683 0.618 0.921
O 2i 0.854 0.620 0.376
O 2i 0.269 0.096 0.391
O 2i 0.570 0.858 0.930
O 2i 0.737 0.939 0.367
Sr has 8 O at 2.46–2.86 Å; Cd has 6 O at 2.24–2.50 Å; Si has 4 O at 1.59–1.68 Å; Pb has 5 or 6 O at 2.29–2.80 Å.
By those neighbours, the Sr polyhedra share edges with one another and form chains; no two Cd share an anion; the Si polyhedra share corners with one another and form isolated groups; the Pb polyhedra share corners and edges with one another and form sheets. All the bonds between cations and anions together form a three-dimensional network.

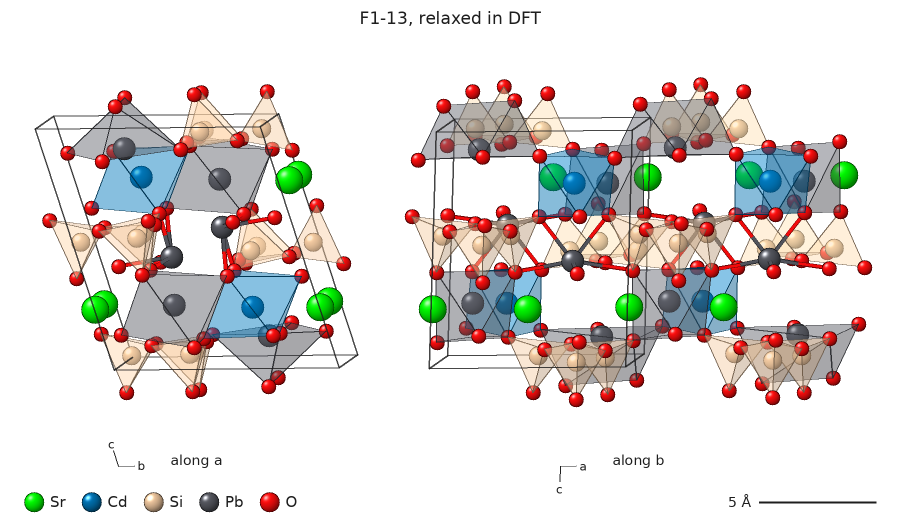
F1-13, relaxed in DFT, seen along a (left) and along b (right), with its conventional cell outlined. Polyhedra are drawn round Cd, Si and Pb where four to nine neighbours enclose it, and the bonds of Sr are left out.

Volume 13.78 Å³/atom. Energy +1.2 meV/atom above DFT's lowest, where the learned potential had +2.1 above its own lowest of these.
On the final k-mesh, 3×3×3, the largest force is 0.026 eV/Å.
The gap is 3.88 eV, and the smallest direct one 3.89 eV.
The valence top lies at k = (0.333, 0.000, 0.000) in the calculated cell's axes, and is, by the weights at the k-mesh's own edge, 68% O p and 28% Pb s. Its inverse masses along x, y and z are 0.10, 0.07 and 0.20 per electron mass.
The conduction bottom lies at k = (0.333, -0.333, 0.333) in the calculated cell's axes, and is, by the weights at the k-mesh's own edge, 48% Pb p, 21% O p, 15% O s, 6% Cd s and 4% Si p. Its inverse masses along x, y and z are 0.56, 0.25 and 0.77 per electron mass.
The relaxation and the bands in r²SCAN+rVV10 took 6166 s on 16 CPU cores (AMD EPYC).
In our DFT code, on that code's own k-mesh, r²SCAN without rVV10 gives a gap of 3.89 eV and the hybrid with 29.9% exact exchange 6.00 eV. That share is 1/ε∞, with ε∞ = 3.34 from r²SCAN's linear response for F1-1, since this one's own ε∞ wasn't calculated. Adding the shift gives 5.98 eV.
The density of states per eV and atom, smeared by 0.1 eV, against the energy in eV from the valence top. An orbital's share counts only what lies in the atoms' spheres. Energies with no states are left out. Columns: total, O p, Si p, Sr d, Cd d, Pb s, Pb p.
-8.0: 0.19 0.10 0.01 0.00 0.00 0.00 0.00
-7.8: 0.01 0.00 0.00 0.00 0.00 0.00 0.00
-7.6: 0.07 0.02 0.00 0.00 0.00 0.02 0.00
-7.4: 0.29 0.07 0.01 0.00 0.02 0.10 0.00
-7.2: 0.36 0.09 0.01 0.00 0.03 0.11 0.00
-7.0: 0.27 0.07 0.01 0.00 0.05 0.07 0.00
-6.8: 0.42 0.10 0.02 0.00 0.21 0.03 0.00
-6.6: 0.48 0.12 0.03 0.00 0.24 0.01 0.00
-6.4: 0.83 0.22 0.06 0.00 0.41 0.02 0.00
-6.2: 0.59 0.17 0.04 0.00 0.28 0.02 0.00
-6.0: 0.34 0.14 0.02 0.00 0.05 0.01 0.00
-5.8: 0.32 0.14 0.02 0.00 0.04 0.01 0.00
-5.6: 0.12 0.05 0.01 0.00 0.01 0.00 0.00
-5.4: 0.21 0.10 0.02 0.00 0.01 0.00 0.00
-5.2: 0.29 0.15 0.02 0.00 0.01 0.00 0.00
-5.0: 0.40 0.21 0.03 0.00 0.01 0.00 0.00
-4.8: 0.58 0.31 0.05 0.00 0.01 0.00 0.01
-4.6: 0.71 0.39 0.05 0.00 0.02 0.00 0.01
-4.4: 0.71 0.40 0.05 0.00 0.02 0.01 0.01
-4.2: 0.57 0.32 0.04 0.00 0.02 0.01 0.01
-4.0: 0.46 0.26 0.03 0.00 0.02 0.00 0.01
-3.8: 0.44 0.25 0.02 0.00 0.01 0.00 0.01
-3.6: 0.51 0.30 0.02 0.00 0.01 0.00 0.01
-3.4: 0.56 0.34 0.02 0.00 0.01 0.00 0.01
-3.2: 0.70 0.44 0.03 0.00 0.01 0.01 0.01
-3.0: 0.73 0.47 0.02 0.00 0.01 0.00 0.01
-2.8: 0.63 0.42 0.01 0.00 0.01 0.00 0.01
-2.6: 0.73 0.49 0.01 0.00 0.01 0.01 0.01
-2.4: 0.82 0.55 0.01 0.00 0.01 0.01 0.01
-2.2: 0.87 0.59 0.01 0.01 0.01 0.01 0.01
-2.0: 0.88 0.60 0.01 0.01 0.01 0.01 0.01
-1.8: 1.02 0.70 0.01 0.01 0.01 0.01 0.01
-1.6: 0.97 0.67 0.00 0.01 0.01 0.01 0.01
-1.4: 0.77 0.54 0.00 0.00 0.01 0.02 0.00
-1.2: 0.61 0.41 0.00 0.00 0.01 0.04 0.01
-1.0: 0.50 0.32 0.00 0.00 0.02 0.05 0.01
-0.8: 0.22 0.14 0.00 0.00 0.01 0.02 0.00
-0.6: 0.01 0.01 0.00 0.00 0.00 0.00 0.00
-0.4: 0.04 0.02 0.00 0.00 0.00 0.01 0.00
-0.2: 0.15 0.09 0.00 0.00 0.00 0.04 0.00
0.0: 0.13 0.08 0.00 0.00 0.00 0.03 0.00
0.2: 0.01 0.01 0.00 0.00 0.00 0.00 0.00
3.8: 0.04 0.00 0.00 0.00 0.00 0.00 0.01
4.0: 0.16 0.02 0.00 0.00 0.00 0.00 0.04
4.2: 0.20 0.02 0.00 0.00 0.00 0.00 0.05
4.4: 0.22 0.03 0.00 0.00 0.00 0.00 0.06
4.6: 0.20 0.02 0.00 0.00 0.00 0.00 0.05
4.8: 0.19 0.02 0.00 0.00 0.00 0.00 0.05
5.0: 0.19 0.02 0.00 0.00 0.00 0.00 0.05
5.2: 0.19 0.02 0.00 0.00 0.00 0.00 0.05
5.4: 0.13 0.02 0.00 0.00 0.00 0.00 0.04
5.6: 0.23 0.03 0.00 0.00 0.00 0.00 0.06
5.8: 0.30 0.04 0.00 0.00 0.00 0.01 0.09
6.0: 0.34 0.05 0.00 0.00 0.00 0.00 0.11
6.2: 0.23 0.03 0.00 0.00 0.00 0.00 0.07
6.4: 0.19 0.03 0.00 0.00 0.00 0.00 0.05
6.6: 0.17 0.03 0.00 0.00 0.00 0.00 0.04
6.8: 0.17 0.02 0.00 0.01 0.00 0.00 0.05
7.0: 0.17 0.02 0.00 0.01 0.00 0.00 0.04
7.2: 0.27 0.03 0.01 0.06 0.00 0.00 0.02
7.4: 0.44 0.05 0.01 0.13 0.00 0.00 0.02
7.6: 0.37 0.05 0.01 0.08 0.00 0.00 0.01
7.8: 0.37 0.04 0.01 0.08 0.00 0.00 0.02
8.0: 0.39 0.04 0.01 0.09 0.00 0.00 0.02
8.2: 0.49 0.06 0.02 0.10 0.00 0.00 0.02
8.4: 0.50 0.06 0.02 0.10 0.00 0.00 0.02
8.6: 0.41 0.05 0.02 0.08 0.00 0.00 0.02
8.8: 0.38 0.05 0.02 0.08 0.00 0.00 0.02
9.0: 0.38 0.05 0.02 0.07 0.00 0.00 0.01
9.2: 0.52 0.06 0.03 0.09 0.00 0.00 0.02
9.4: 0.52 0.06 0.03 0.09 0.00 0.00 0.02
9.6: 0.46 0.06 0.03 0.09 0.00 0.00 0.01
9.8: 0.48 0.06 0.03 0.10 0.00 0.00 0.01
10.0: 0.42 0.05 0.02 0.09 0.00 0.00 0.01
10.2: 0.43 0.05 0.02 0.09 0.00 0.00 0.01

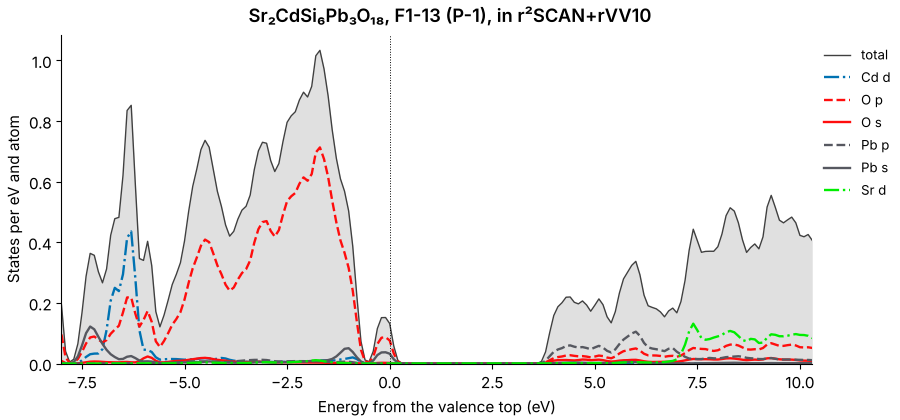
Density of states of F1-13, smeared by 0.1 eV. The gap on the k-mesh is 3.88 eV. The valence top has most weight on O p, and the conduction bottom on Pb p. No bands along a path were calculated for this cell of 60 atoms.

F1-44, an ordering of polymorph F1, has 60 atoms in the cell that was calculated.
Its relaxation, from the learned potential's structure, with the volume in Å³/atom, the pressure in GPa, the largest force in eV/Å and the energy in meV/atom above the last step's:
13.877 +1.85 1.654 +28.93
13.602 +3.44 1.665 +27.00
13.601 +2.53 1.219 +13.29
13.623 +1.52 0.571 +4.10
13.690 +0.79 0.348 +1.74
13.784 -0.09 0.578 +1.20
13.847 -0.46 0.350 +0.76
13.808 -0.03 0.499 +1.20
13.763 +0.24 0.282 +0.59
13.770 +0.15 0.446 +0.55
13.817 -0.19 0.213 +0.43
13.816 -0.20 0.282 +0.75
13.773 +0.14 0.336 +0.27
13.786 +0.14 0.264 +0.25
13.809 -0.16 0.124 +0.05
13.788 -0.01 0.291 +0.13
13.780 +0.09 0.055 +0.02
13.787 +0.06 0.091 +0.02
13.797 -0.03 0.030 0.00
Relaxed:
P1; a 8.445, b 9.617, c 10.835, α 106.7, β 90.0, γ 100.3
Sr 0.004 0.000 0.749
Sr 0.992 0.001 0.250
Sr 0.816 0.352 0.917
Sr 0.494 0.001 0.753
Cd 0.824 0.341 0.253
Cd 0.680 0.657 0.245
Si 0.523 0.699 0.974
Si 0.862 0.706 0.980
Si 0.747 0.977 0.979
Si 0.251 0.013 0.018
Si 0.978 0.297 0.526
Si 0.640 0.293 0.523
Si 0.022 0.705 0.455
Si 0.371 0.718 0.468
Si 0.245 0.988 0.481
Si 0.752 0.021 0.518
Si 0.479 0.296 0.043
Si 0.128 0.286 0.034
Pb 0.314 0.346 0.403
Pb 0.188 0.654 0.101
Pb 0.172 0.665 0.744
Pb 0.684 0.657 0.581
Pb 0.529 0.001 0.247
Pb 0.324 0.336 0.758
O 0.184 0.628 0.418
O 0.825 0.381 0.580
O 0.352 0.608 0.905
O 0.767 0.079 0.886
O 0.986 0.600 0.914
O 0.638 0.397 0.127
O 0.997 0.741 0.608
O 0.507 0.388 0.587
O 0.072 0.868 0.425
O 0.930 0.137 0.561
O 0.879 0.860 0.938
O 0.238 0.942 0.865
O 0.624 0.264 0.369
O 0.514 0.265 0.891
O 0.882 0.738 0.133
O 0.220 0.901 0.104
O 0.763 0.058 0.131
O 0.622 0.137 0.562
O 0.677 0.614 0.926
O 0.317 0.372 0.076
O 0.859 0.604 0.376
O 0.261 0.100 0.395
O 0.506 0.629 0.396
O 0.148 0.390 0.595
O 0.510 0.730 0.128
O 0.001 0.380 0.111
O 0.571 0.858 0.938
O 0.426 0.131 0.067
O 0.381 0.879 0.441
O 0.738 0.940 0.366
O 0.093 0.262 0.881
O 0.990 0.265 0.372
O 0.398 0.739 0.621
O 0.731 0.917 0.610
O 0.257 0.059 0.634
O 0.117 0.125 0.064
Sr has 7 or 8 O at 2.48–2.94 Å; Cd has 6 O at 2.22–2.61 Å; Si has 4 O at 1.59–1.69 Å; Pb has 4 or 6 O at 2.31–2.87 Å (uncounted ones from 2.84).
By those neighbours, the Sr polyhedra share edges with one another and form isolated groups and chains; the Cd polyhedra share edges with one another and form isolated groups; the Si polyhedra share corners with one another and form isolated groups; the Pb polyhedra share corners and edges with one another and form chains. All the bonds between cations and anions together form a three-dimensional network.

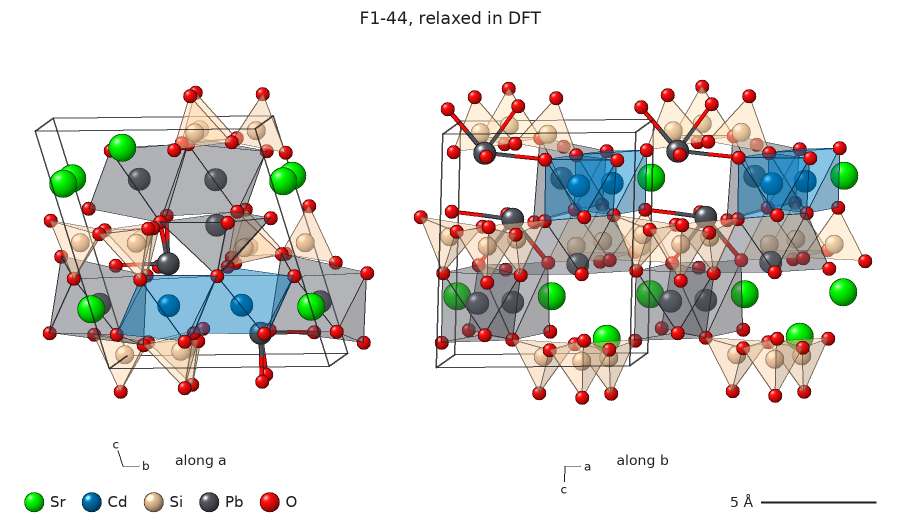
F1-44, relaxed in DFT, seen along a (left) and along b (right), with its conventional cell outlined. Polyhedra are drawn round Cd, Si and Pb where four to nine neighbours enclose it, and the bonds of Sr are left out.

Volume 13.80 Å³/atom. Energy +6.4 meV/atom above DFT's lowest, where the learned potential had +7.4 above its own lowest of these.
On the final k-mesh, 3×3×3, the largest force is 0.031 eV/Å.
The gap is 3.93 eV, and the smallest direct one 3.98 eV.
The valence top lies at k = (0.333, 0.333, 0.000) in the calculated cell's axes, and is, by the weights at the k-mesh's own edge, 66% O p and 29% Pb s. Its inverse masses along x, y and z are 0.12, 0.17 and 0.37 per electron mass.
The conduction bottom lies at k = (0.333, 0.000, 0.333) in the calculated cell's axes, and is, by the weights at the k-mesh's own edge, 42% Pb p, 22% O p, 14% O s, 11% Cd s and 3% Si p. Its inverse masses along x, y and z are 0.42, 0.11 and 0.52 per electron mass.
The relaxation and the bands in r²SCAN+rVV10 took 21053 s on 16 CPU cores (AMD EPYC).
In our DFT code, on that code's own k-mesh, r²SCAN without rVV10 gives a gap of 3.93 eV and the hybrid with 29.9% exact exchange 6.05 eV. That share is 1/ε∞, with ε∞ = 3.34 from r²SCAN's linear response for F1-1, since this one's own ε∞ wasn't calculated. Adding the shift gives 6.05 eV.
The density of states per eV and atom, smeared by 0.1 eV, against the energy in eV from the valence top. An orbital's share counts only what lies in the atoms' spheres. Energies with no states are left out. Columns: total, Pb s, Pb p, Sr d, Si s, Si p, O p, Cd d.
-8.0: 0.26 0.00 0.00 0.00 0.05 0.01 0.13 0.00
-7.8: 0.01 0.00 0.00 0.00 0.00 0.00 0.00 0.00
-7.6: 0.06 0.02 0.00 0.00 0.00 0.00 0.01 0.00
-7.4: 0.22 0.08 0.00 0.00 0.01 0.01 0.05 0.01
-7.2: 0.35 0.11 0.00 0.00 0.01 0.01 0.09 0.03
-7.0: 0.27 0.07 0.00 0.00 0.01 0.01 0.07 0.04
-6.8: 0.41 0.04 0.00 0.00 0.00 0.02 0.10 0.18
-6.6: 0.51 0.02 0.00 0.00 0.00 0.03 0.12 0.26
-6.4: 0.77 0.02 0.00 0.00 0.00 0.05 0.21 0.37
-6.2: 0.61 0.02 0.00 0.00 0.00 0.04 0.17 0.29
-6.0: 0.37 0.01 0.00 0.00 0.01 0.02 0.13 0.10
-5.8: 0.35 0.01 0.00 0.00 0.02 0.02 0.15 0.04
-5.6: 0.10 0.00 0.00 0.00 0.00 0.01 0.04 0.01
-5.4: 0.18 0.00 0.00 0.00 0.01 0.01 0.09 0.01
-5.2: 0.36 0.01 0.00 0.00 0.01 0.03 0.18 0.02
-5.0: 0.38 0.00 0.00 0.00 0.01 0.03 0.20 0.01
-4.8: 0.54 0.00 0.01 0.00 0.01 0.04 0.29 0.01
-4.6: 0.69 0.00 0.01 0.00 0.02 0.05 0.38 0.02
-4.4: 0.69 0.01 0.01 0.00 0.01 0.05 0.38 0.02
-4.2: 0.62 0.01 0.01 0.00 0.01 0.04 0.35 0.01
-4.0: 0.43 0.00 0.01 0.00 0.00 0.03 0.25 0.01
-3.8: 0.42 0.00 0.01 0.00 0.00 0.02 0.24 0.01
-3.6: 0.45 0.00 0.01 0.00 0.00 0.02 0.26 0.01
-3.4: 0.57 0.00 0.01 0.00 0.00 0.02 0.35 0.01
-3.2: 0.63 0.00 0.01 0.00 0.00 0.02 0.40 0.01
-3.0: 0.67 0.01 0.01 0.00 0.00 0.02 0.43 0.01
-2.8: 0.65 0.01 0.01 0.00 0.00 0.02 0.43 0.01
-2.6: 0.77 0.01 0.01 0.01 0.00 0.01 0.51 0.01
-2.4: 0.89 0.01 0.01 0.01 0.00 0.01 0.60 0.01
-2.2: 0.99 0.01 0.01 0.01 0.00 0.01 0.67 0.01
-2.0: 1.01 0.01 0.01 0.01 0.00 0.01 0.69 0.01
-1.8: 0.92 0.01 0.01 0.01 0.00 0.01 0.63 0.01
-1.6: 0.90 0.01 0.01 0.01 0.00 0.00 0.62 0.01
-1.4: 0.76 0.01 0.00 0.00 0.00 0.00 0.53 0.01
-1.2: 0.57 0.02 0.00 0.00 0.00 0.00 0.39 0.01
-1.0: 0.45 0.04 0.00 0.00 0.00 0.00 0.29 0.02
-0.8: 0.23 0.02 0.00 0.00 0.00 0.00 0.14 0.01
-0.6: 0.02 0.00 0.00 0.00 0.00 0.00 0.01 0.00
-0.4: 0.12 0.03 0.00 0.00 0.00 0.00 0.07 0.00
-0.2: 0.23 0.05 0.00 0.00 0.00 0.00 0.13 0.00
0.0: 0.14 0.03 0.00 0.00 0.00 0.00 0.08 0.00
0.2: 0.01 0.00 0.00 0.00 0.00 0.00 0.00 0.00
3.8: 0.02 0.00 0.01 0.00 0.00 0.00 0.00 0.00
4.0: 0.12 0.00 0.03 0.00 0.00 0.00 0.01 0.00
4.2: 0.13 0.00 0.03 0.00 0.00 0.00 0.01 0.00
4.4: 0.22 0.00 0.06 0.00 0.00 0.00 0.02 0.00
4.6: 0.18 0.00 0.05 0.00 0.00 0.00 0.02 0.00
4.8: 0.17 0.00 0.04 0.00 0.00 0.00 0.02 0.00
5.0: 0.19 0.00 0.05 0.00 0.00 0.00 0.02 0.00
5.2: 0.20 0.00 0.05 0.00 0.00 0.00 0.02 0.00
5.4: 0.17 0.00 0.05 0.00 0.00 0.00 0.02 0.00
5.6: 0.21 0.00 0.06 0.00 0.00 0.00 0.03 0.00
5.8: 0.28 0.00 0.08 0.01 0.00 0.00 0.04 0.00
6.0: 0.35 0.00 0.10 0.01 0.00 0.00 0.05 0.00
6.2: 0.33 0.00 0.08 0.02 0.00 0.00 0.04 0.00
6.4: 0.24 0.00 0.06 0.01 0.00 0.00 0.03 0.00
6.6: 0.24 0.00 0.07 0.01 0.00 0.00 0.03 0.00
6.8: 0.29 0.00 0.07 0.03 0.00 0.00 0.03 0.00
7.0: 0.28 0.00 0.05 0.04 0.00 0.00 0.03 0.00
7.2: 0.24 0.00 0.03 0.05 0.00 0.01 0.03 0.00
7.4: 0.33 0.00 0.02 0.09 0.00 0.01 0.03 0.00
7.6: 0.39 0.00 0.02 0.10 0.00 0.01 0.05 0.00
7.8: 0.37 0.00 0.02 0.09 0.01 0.01 0.05 0.00
8.0: 0.37 0.00 0.02 0.08 0.01 0.01 0.05 0.00
8.2: 0.44 0.00 0.02 0.09 0.01 0.02 0.06 0.00
8.4: 0.40 0.00 0.02 0.08 0.01 0.02 0.05 0.00
8.6: 0.40 0.00 0.02 0.07 0.01 0.02 0.05 0.00
8.8: 0.42 0.00 0.02 0.08 0.01 0.02 0.05 0.00
9.0: 0.44 0.00 0.02 0.08 0.01 0.02 0.06 0.00
9.2: 0.46 0.00 0.02 0.09 0.01 0.02 0.06 0.00
9.4: 0.49 0.00 0.02 0.10 0.01 0.03 0.06 0.00
9.6: 0.48 0.00 0.02 0.10 0.01 0.03 0.06 0.00
9.8: 0.53 0.00 0.02 0.11 0.02 0.03 0.07 0.00
10.0: 0.45 0.00 0.01 0.10 0.01 0.02 0.06 0.00
10.2: 0.40 0.00 0.01 0.08 0.01 0.02 0.05 0.00

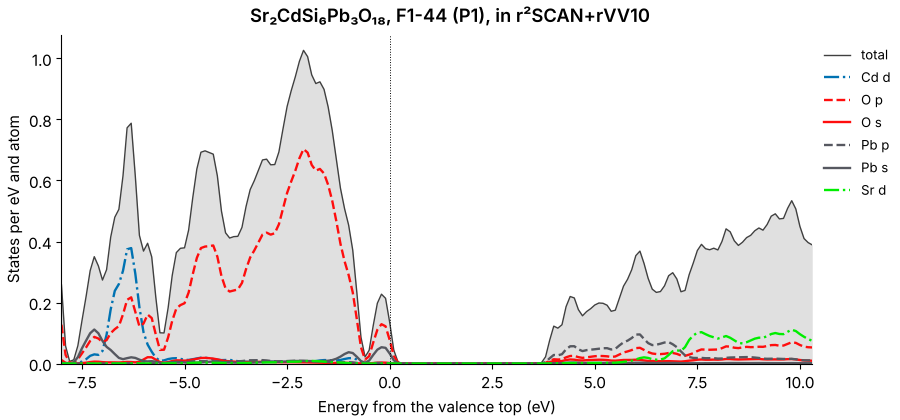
Density of states of F1-44, smeared by 0.1 eV. The gap on the k-mesh is 3.93 eV. The valence top has most weight on O p, and the conduction bottom on Pb p. No bands along a path were calculated for this cell of 60 atoms.

F1-7, an ordering of polymorph F1, has 60 atoms in the cell that was calculated.
Its relaxation, from the learned potential's structure, with the volume in Å³/atom, the pressure in GPa, the largest force in eV/Å and the energy in meV/atom above the last step's:
13.789 +1.23 0.349 +1.14
14.067 -0.16 0.422 +2.16
13.822 -0.07 0.175 +0.13
13.797 -0.11 0.235 +0.16
13.809 -0.02 0.011 0.00
Relaxed:
P1; a 8.439, b 9.652, c 10.864, α 107.7, β 90.2, γ 100.1
Sr 0.009 0.002 0.750
Sr 0.994 0.999 0.249
Sr 0.490 0.003 0.751
Sr 0.321 0.341 0.756
Cd 0.178 0.671 0.739
Cd 0.826 0.337 0.263
Si 0.522 0.707 0.950
Si 0.869 0.713 0.956
Si 0.747 0.986 0.978
Si 0.250 0.010 0.016
Si 0.976 0.303 0.535
Si 0.635 0.291 0.525
Si 0.024 0.699 0.466
Si 0.366 0.712 0.479
Si 0.244 0.982 0.484
Si 0.756 0.023 0.521
Si 0.478 0.289 0.042
Si 0.133 0.287 0.041
Pb 0.309 0.345 0.408
Pb 0.186 0.654 0.070
Pb 0.818 0.348 0.929
Pb 0.686 0.655 0.594
Pb 0.524 0.002 0.247
Pb 0.677 0.658 0.240
O 0.183 0.620 0.423
O 0.819 0.383 0.579
O 0.355 0.614 0.872
O 0.768 0.096 0.891
O 0.003 0.624 0.882
O 0.646 0.379 0.121
O 0.006 0.738 0.620
O 0.501 0.385 0.590
O 0.070 0.860 0.433
O 0.930 0.144 0.570
O 0.880 0.874 0.929
O 0.236 0.937 0.863
O 0.618 0.261 0.370
O 0.500 0.265 0.891
O 0.895 0.736 0.108
O 0.224 0.902 0.104
O 0.761 0.059 0.132
O 0.620 0.135 0.562
O 0.680 0.626 0.904
O 0.322 0.372 0.091
O 0.859 0.596 0.391
O 0.260 0.088 0.394
O 0.499 0.617 0.411
O 0.143 0.404 0.607
O 0.499 0.733 0.102
O 0.999 0.375 0.116
O 0.572 0.870 0.924
O 0.427 0.125 0.065
O 0.380 0.871 0.448
O 0.744 0.946 0.367
O 0.105 0.266 0.890
O 0.992 0.263 0.380
O 0.389 0.739 0.632
O 0.733 0.917 0.610
O 0.258 0.063 0.636
O 0.120 0.125 0.067
Sr has 6 or 8 O at 2.45–2.86 Å; Cd has 6 O at 2.23–2.59 Å; Si has 4 O at 1.59–1.69 Å; Pb has 5 to 7 O at 2.27–2.85 Å.
By those neighbours, the Sr polyhedra share edges with one another and form isolated groups and chains; no two Cd share an anion; the Si polyhedra share corners with one another and form isolated groups; the Pb polyhedra share corners and edges with one another and form sheets. All the bonds between cations and anions together form a three-dimensional network.

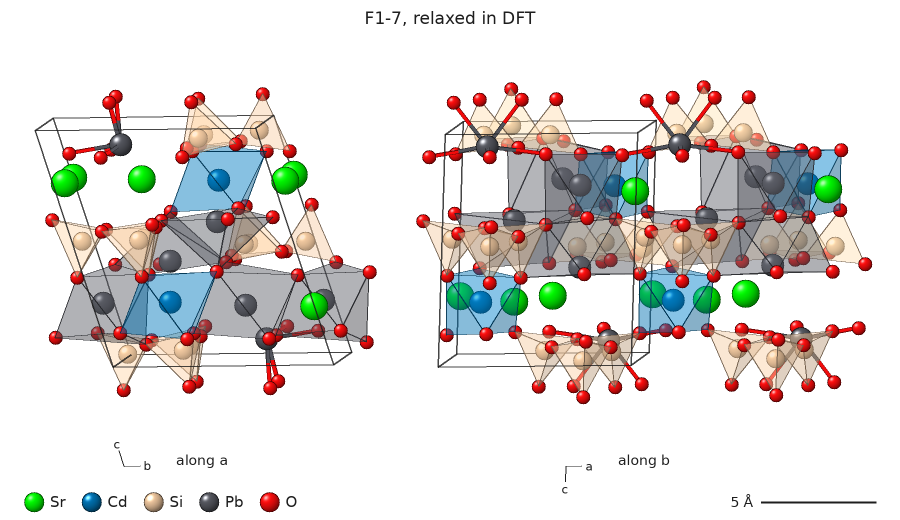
F1-7, relaxed in DFT, seen along a (left) and along b (right), with its conventional cell outlined. Polyhedra are drawn round Cd, Si and Pb where four to nine neighbours enclose it, and the bonds of Sr are left out.

Volume 13.81 Å³/atom. Energy +1.0 meV/atom above DFT's lowest, where the learned potential had +1.4 above its own lowest of these.
On the final k-mesh, 3×3×3, the largest force is 0.012 eV/Å.
The gap is 3.95 eV, and direct to within 0.005 eV.
The valence top lies at k = (0.333, -0.333, 0.333) in the calculated cell's axes, and is, by the weights at the k-mesh's own edge, 67% O p and 28% Pb s. Its inverse masses along x, y and z are 0.05, 0.01 and 0.10 per electron mass.
The conduction bottom lies at k = (0.333, 0.000, 0.333) in the calculated cell's axes, and is, by the weights at the k-mesh's own edge, 45% Pb p, 21% O p, 14% O s, 8% Cd s and 4% Si p. Its inverse masses along x, y and z are 0.52, 0.37 and 0.90 per electron mass.
The relaxation and the bands in r²SCAN+rVV10 took 5947 s on 16 CPU cores (AMD EPYC).
In our DFT code, on that code's own k-mesh, r²SCAN without rVV10 gives a gap of 3.95 eV and the hybrid with 29.9% exact exchange 6.07 eV. That share is 1/ε∞, with ε∞ = 3.34 from r²SCAN's linear response for F1-1, since this one's own ε∞ wasn't calculated. Adding the shift gives 6.07 eV.
The density of states per eV and atom, smeared by 0.1 eV, against the energy in eV from the valence top. An orbital's share counts only what lies in the atoms' spheres. Energies with no states are left out. Columns: total, O p, Si s, Si p, Sr d, Cd d, Pb s, Pb p.
-8.0: 0.49 0.24 0.10 0.03 0.00 0.01 0.01 0.00
-7.8: 0.06 0.03 0.01 0.00 0.00 0.00 0.00 0.00
-7.6: 0.01 0.00 0.00 0.00 0.00 0.00 0.00 0.00
-7.4: 0.15 0.04 0.00 0.00 0.00 0.01 0.05 0.00
-7.2: 0.39 0.09 0.01 0.01 0.00 0.04 0.12 0.00
-7.0: 0.32 0.08 0.01 0.01 0.00 0.04 0.09 0.00
-6.8: 0.32 0.08 0.01 0.01 0.00 0.12 0.05 0.00
-6.6: 0.45 0.10 0.00 0.02 0.00 0.24 0.02 0.00
-6.4: 0.66 0.16 0.00 0.04 0.00 0.34 0.02 0.00
-6.2: 0.80 0.21 0.00 0.05 0.00 0.40 0.02 0.00
-6.0: 0.32 0.12 0.01 0.03 0.00 0.09 0.01 0.00
-5.8: 0.38 0.17 0.02 0.02 0.00 0.03 0.01 0.00
-5.6: 0.21 0.09 0.01 0.01 0.00 0.02 0.00 0.00
-5.4: 0.16 0.07 0.01 0.01 0.00 0.01 0.00 0.00
-5.2: 0.25 0.12 0.01 0.02 0.00 0.01 0.00 0.00
-5.0: 0.36 0.19 0.01 0.03 0.00 0.01 0.00 0.00
-4.8: 0.50 0.27 0.01 0.04 0.00 0.02 0.00 0.01
-4.6: 0.62 0.34 0.01 0.05 0.00 0.01 0.00 0.01
-4.4: 0.68 0.38 0.01 0.05 0.00 0.02 0.01 0.01
-4.2: 0.65 0.37 0.01 0.05 0.00 0.02 0.01 0.01
-4.0: 0.53 0.30 0.00 0.04 0.00 0.02 0.00 0.01
-3.8: 0.43 0.24 0.00 0.02 0.00 0.01 0.00 0.01
-3.6: 0.44 0.26 0.00 0.02 0.00 0.01 0.00 0.01
-3.4: 0.53 0.31 0.00 0.02 0.00 0.01 0.00 0.01
-3.2: 0.62 0.39 0.00 0.02 0.00 0.01 0.00 0.01
-3.0: 0.72 0.46 0.00 0.02 0.00 0.01 0.01 0.01
-2.8: 0.69 0.45 0.00 0.02 0.00 0.01 0.01 0.01
-2.6: 0.67 0.45 0.00 0.01 0.00 0.00 0.01 0.01
-2.4: 0.77 0.52 0.00 0.01 0.00 0.01 0.01 0.01
-2.2: 0.87 0.59 0.00 0.01 0.01 0.01 0.01 0.01
-2.0: 0.97 0.66 0.00 0.01 0.01 0.01 0.01 0.01
-1.8: 0.90 0.62 0.00 0.01 0.01 0.01 0.01 0.01
-1.6: 0.99 0.68 0.00 0.01 0.01 0.01 0.01 0.01
-1.4: 0.82 0.57 0.00 0.00 0.01 0.01 0.01 0.01
-1.2: 0.73 0.51 0.00 0.00 0.00 0.01 0.02 0.00
-1.0: 0.59 0.38 0.00 0.00 0.00 0.02 0.05 0.01
-0.8: 0.42 0.26 0.00 0.00 0.00 0.02 0.04 0.00
-0.6: 0.07 0.04 0.00 0.00 0.00 0.00 0.01 0.00
-0.4: 0.10 0.05 0.00 0.00 0.00 0.00 0.02 0.00
-0.2: 0.09 0.05 0.00 0.00 0.00 0.00 0.02 0.00
0.0: 0.13 0.08 0.00 0.00 0.00 0.00 0.03 0.00
0.2: 0.02 0.01 0.00 0.00 0.00 0.00 0.00 0.00
3.8: 0.01 0.00 0.00 0.00 0.00 0.00 0.00 0.00
4.0: 0.10 0.01 0.00 0.00 0.00 0.00 0.00 0.02
4.2: 0.19 0.02 0.00 0.00 0.00 0.00 0.00 0.05
4.4: 0.20 0.03 0.00 0.00 0.00 0.00 0.00 0.05
4.6: 0.18 0.02 0.00 0.00 0.00 0.00 0.00 0.05
4.8: 0.18 0.02 0.00 0.00 0.00 0.00 0.00 0.05
5.0: 0.20 0.02 0.00 0.00 0.00 0.00 0.00 0.05
5.2: 0.19 0.02 0.00 0.00 0.00 0.00 0.00 0.05
5.4: 0.23 0.03 0.00 0.00 0.00 0.00 0.00 0.06
5.6: 0.20 0.03 0.00 0.00 0.00 0.00 0.00 0.06
5.8: 0.27 0.04 0.00 0.00 0.00 0.00 0.00 0.08
6.0: 0.25 0.04 0.00 0.00 0.00 0.00 0.00 0.07
6.2: 0.26 0.04 0.00 0.00 0.00 0.00 0.00 0.08
6.4: 0.19 0.03 0.00 0.00 0.00 0.00 0.00 0.05
6.6: 0.22 0.03 0.00 0.00 0.01 0.00 0.00 0.06
6.8: 0.16 0.02 0.00 0.00 0.01 0.00 0.00 0.05
7.0: 0.19 0.02 0.00 0.00 0.02 0.00 0.00 0.05
7.2: 0.27 0.03 0.00 0.01 0.06 0.00 0.00 0.04
7.4: 0.30 0.03 0.00 0.01 0.07 0.00 0.00 0.03
7.6: 0.43 0.05 0.01 0.01 0.12 0.00 0.00 0.02
7.8: 0.42 0.05 0.01 0.01 0.11 0.00 0.00 0.02
8.0: 0.41 0.05 0.01 0.01 0.09 0.00 0.00 0.02
8.2: 0.44 0.05 0.01 0.02 0.10 0.00 0.00 0.02
8.4: 0.43 0.06 0.01 0.02 0.08 0.00 0.00 0.02
8.6: 0.47 0.06 0.01 0.02 0.08 0.00 0.00 0.02
8.8: 0.43 0.06 0.01 0.02 0.07 0.00 0.00 0.02
9.0: 0.35 0.04 0.01 0.02 0.06 0.00 0.00 0.01
9.2: 0.39 0.05 0.01 0.02 0.06 0.00 0.00 0.01
9.4: 0.47 0.06 0.01 0.03 0.07 0.00 0.00 0.02
9.6: 0.51 0.06 0.02 0.03 0.09 0.00 0.00 0.02
9.8: 0.52 0.07 0.02 0.03 0.10 0.00 0.00 0.02
10.0: 0.49 0.06 0.01 0.03 0.10 0.00 0.00 0.01
10.2: 0.45 0.06 0.01 0.02 0.09 0.00 0.00 0.01
10.4: 0.37 0.05 0.01 0.02 0.07 0.00 0.00 0.01

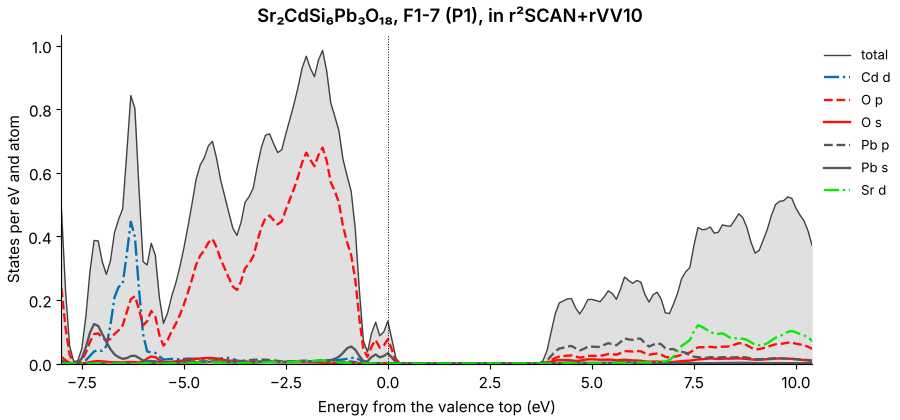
Density of states of F1-7, smeared by 0.1 eV. The gap on the k-mesh is 3.95 eV. The valence top has most weight on O p, and the conduction bottom on Pb p. No bands along a path were calculated for this cell of 60 atoms.
